# The vibrations of KV12Ag2Au9O36

The nominal charges in KV12Ag2Au9O36 are K +1, V +5, Ag +1, Au +1 and O -2. These are the harmonic vibrations of its low states, in a learned interatomic potential.

## S1, at 0.0 meV/atom

Harmonic phonons, in a supercell of 120 atoms: the mean frequency is 11.06 THz and the highest 31.12 THz.
This small supercell only interpolates most wave vectors, so imaginary modes in it are weak evidence of instability. They came out at q = (0, 0.5, 0.5), 1.56i THz (its cell is too large to follow); q = (0, 0.5, 0), 1.31i THz (its cell is too large to follow); q = (0.5, 0, 0), 0.79i THz (its cell is too large to follow); q = (0.5, 0, 0.5), 0.65i THz (its cell is too large to follow).
On the mesh, 0.6% of the modes came out below 0.3i THz. Imaginary modes count as real in what follows.
The zero-point energy is 68.7 meV/atom. The vibrational free energy is 28.9 meV/atom at 300 K and -207.8 at 900 K, with entropies of 2.93 and 5.82 k per atom.

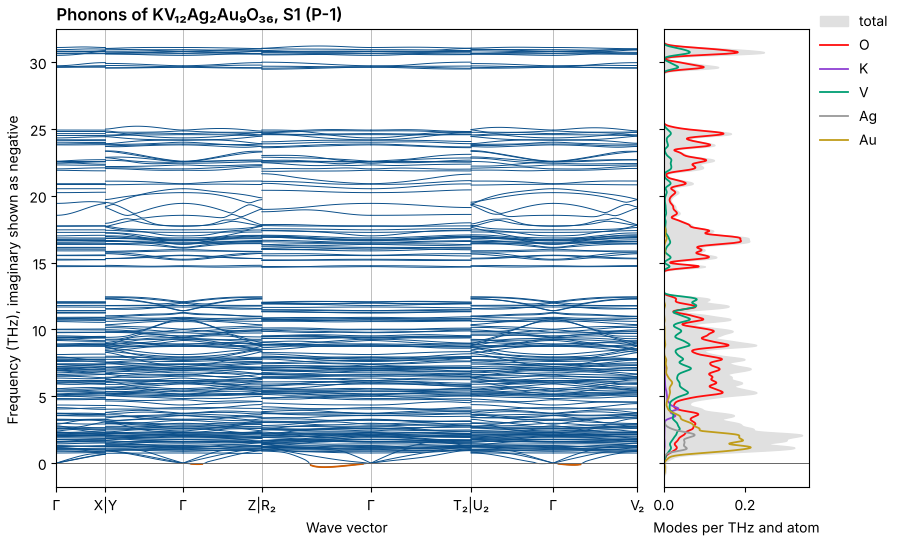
The phonon dispersion of S1, the lowest state, and its density of states by element, from finite displacements in a supercell of 480 atoms in the learned potential, with no splitting of longitudinal and transverse optical modes at Γ. A branch dips to 0.30i THz, but only where it is interpolated: at the wave vectors that the supercell holds, none is imaginary. The search's smaller supercell had given 1.56i THz at q = (0, 0.5, 0.5), which this one doesn't bear out. The top tenth of the frequency range, which ends near 31.2 THz, is 74% O and 26% V by kinetic energy, and the lowest 15% of the modes are 63% Au and 18% Ag.

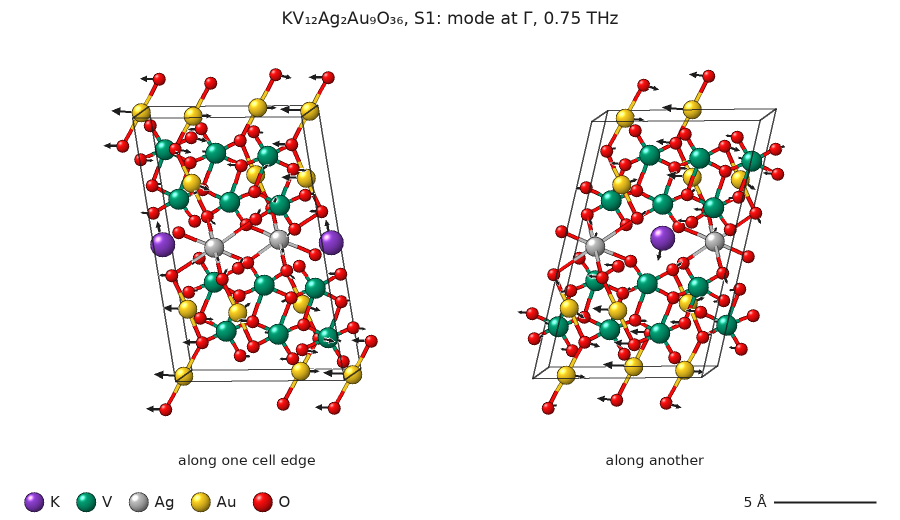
The lowest optical mode at Γ, in S1: 0.75 THz (25 cm⁻¹). By kinetic energy it is 90% Au. The arrows give the atoms' displacements, much enlarged and seen along two edges of the cell. Those under 15% of the largest are left out.

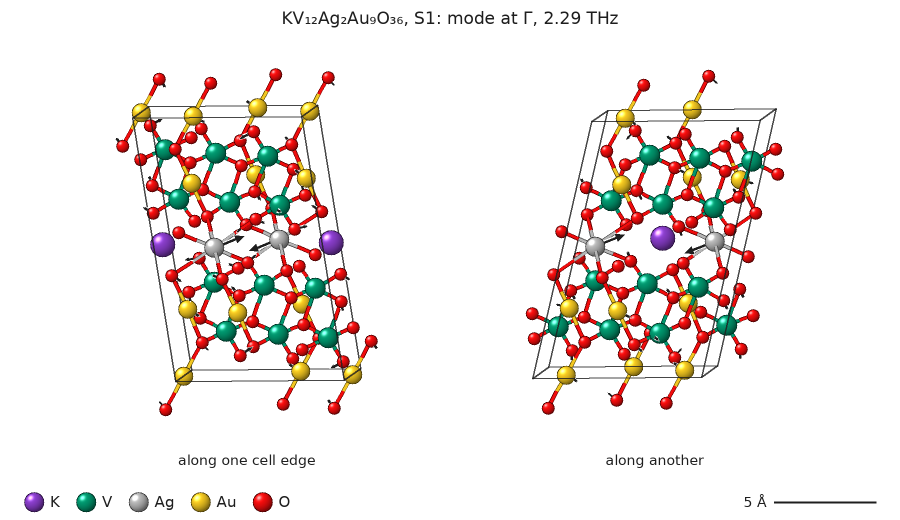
The mode at Γ in which Ag carries most of the motion, in S1: 2.29 THz (76 cm⁻¹). By kinetic energy it is 72% Ag and 19% Au. The arrows give the atoms' displacements, much enlarged and seen along two edges of the cell. Those under 15% of the largest are left out.

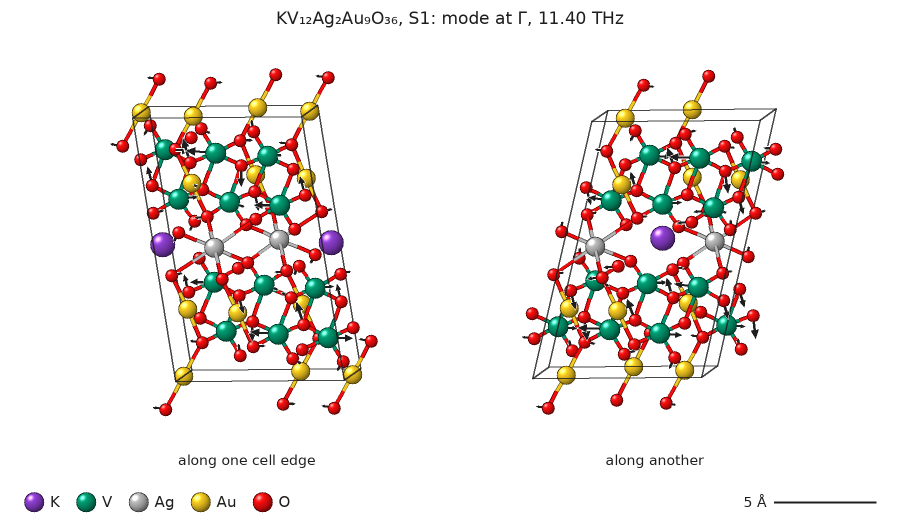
The mode at Γ in which V carries most of the motion, in S1: 11.40 THz (380 cm⁻¹). By kinetic energy it is 80% V and 20% O. The arrows give the atoms' displacements, much enlarged and seen along two edges of the cell. Those under 15% of the largest are left out.

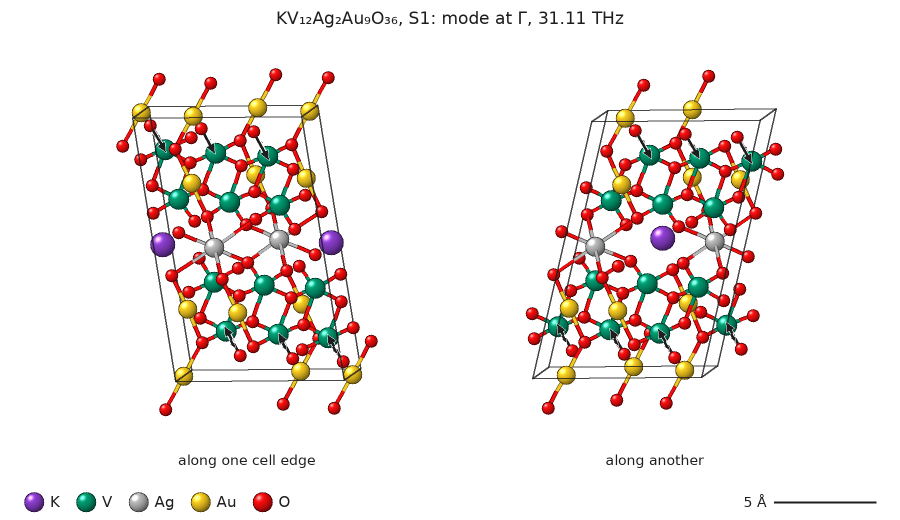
The highest mode at Γ, in S1: 31.11 THz (1038 cm⁻¹). By kinetic energy it is 73% O and 27% V. The arrows give the atoms' displacements, much enlarged and seen along two edges of the cell. Those under 15% of the largest are left out.

## S2, at +1.3 meV/atom

Harmonic phonons, in a supercell of 120 atoms: the mean frequency is 11.12 THz and the highest 30.69 THz.
This small supercell only interpolates most wave vectors, so imaginary modes in it are weak evidence of instability. They came out at q = (0.5, 0, 0.5), 1.34i THz (its cell is too large to follow); q = (0.5, 0, 0), 1.33i THz (its cell is too large to follow); q = (0, 0.5, 0.5), 1.25i THz (its cell is too large to follow); q = (0, 0.5, 0), 1.12i THz (its cell is too large to follow).
On the mesh, 0.4% of the modes came out below 0.3i THz. Imaginary modes count as real in what follows.
The zero-point energy is 69.0 meV/atom. The vibrational free energy is 28.6 meV/atom at 300 K and -209.0 at 900 K, with entropies of 2.95 and 5.83 k per atom.

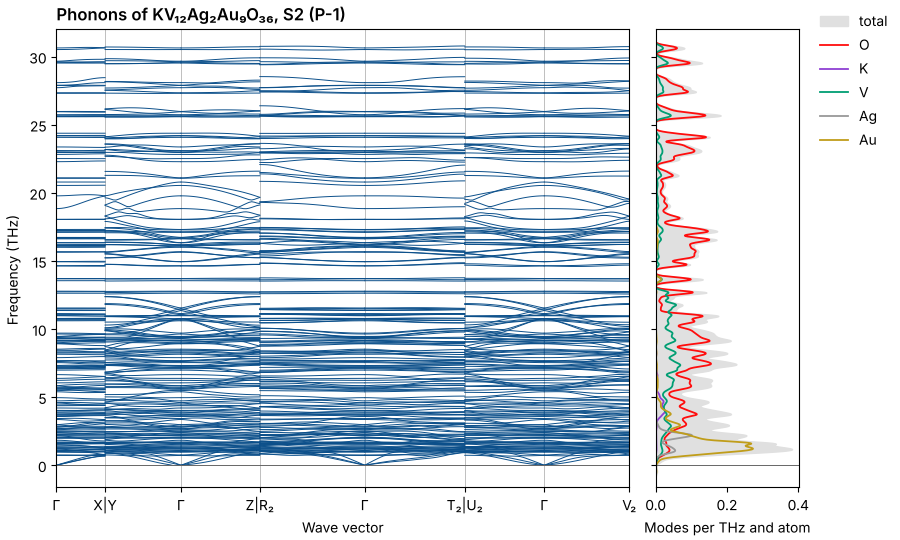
The phonon dispersion of S2, at +1.3 meV/atom, and its density of states by element, from finite displacements in a supercell of 480 atoms in the learned potential, with no splitting of longitudinal and transverse optical modes at Γ. No branch is imaginary. The search's smaller supercell had given 1.34i THz at q = (0.5, 0, 0.5), which this one doesn't bear out. The top tenth of the frequency range, which ends near 30.8 THz, is 75% O and 25% V by kinetic energy, and the lowest 15% of the modes are 69% Au.

## S3, at +2.4 meV/atom

Harmonic phonons, in a supercell of 120 atoms: the mean frequency is 11.05 THz and the highest 31.30 THz.
This small supercell only interpolates most wave vectors, so imaginary modes in it are weak evidence of instability. They came out at q = (0, 0, 0.5), 0.70i THz (its cell is too large to follow); q = (0, 0.5, 0.5), 0.48i THz (its cell is too large to follow); q = (0.5, 0.5, 0), 0.45i THz (its cell is too large to follow); q = (0.5, 0, 0), 0.36i THz (its cell is too large to follow).
On the mesh, 0.4% of the modes came out below 0.3i THz. Imaginary modes count as real in what follows.
The zero-point energy is 68.6 meV/atom. The vibrational free energy is 28.2 meV/atom at 300 K and -210.1 at 900 K, with entropies of 2.96 and 5.85 k per atom.

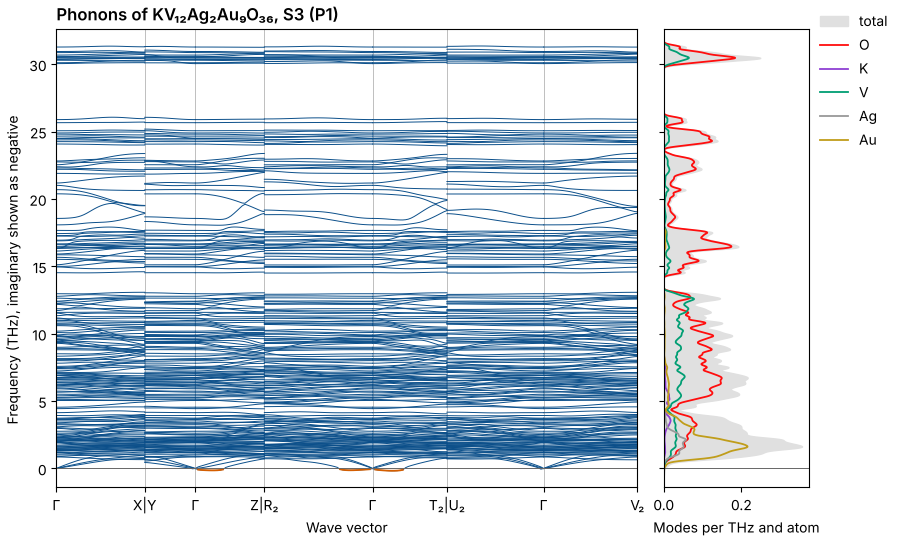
The phonon dispersion of S3, at +2.4 meV/atom, and its density of states by element, from finite displacements in a supercell of 960 atoms in the learned potential, with no splitting of longitudinal and transverse optical modes at Γ. A branch dips to 0.17i THz, but only where it is interpolated: at the wave vectors that the supercell holds, none is imaginary. The search's smaller supercell had given 0.70i THz at q = (0, 0, 0.5), which this one doesn't bear out. The top tenth of the frequency range, which ends near 31.4 THz, is 74% O and 26% V by kinetic energy, and the lowest 15% of the modes are 61% Au.
